# Optical properties: Ho2Re3H18, polymorph S1

The nominal charges in Ho2Re3H18 are Ho +3, Re +4 and H -1.

It is one ordered structure, in space group C2/c.

### Set-up

The cell has 46 atoms, and these vectors in Å, which fix the axes x, y and z and all fractional coordinates: a₁ = (5.1511, -3.7062, 0.0008); a₂ = (5.1511, 3.7062, 0.0008); a₃ = (-1.7553, 0.0000, 9.4181). The 4f electrons of Ho are kept in the core, so their levels, moments and transitions are left out. The ground state is that of r²SCAN+rVV10 in VASP, at 600 eV on a 6×6×4 mesh, with 162 valence electrons.

```
       N       E                     dE             d eps       ncg     rms          rms(c)
DAV:   1    -0.586635662803E+03   -0.58664E+03   -0.59079E+00 16833   0.127E+01    0.340E+01
DAV:   2    -0.586590702785E+03    0.44960E-01   -0.27207E-01 18786   0.238E+00    0.333E+01
DAV:   3    -0.586577826246E+03    0.12877E-01   -0.37144E-02 19326   0.858E-01    0.272E+01
DAV:   4    -0.586582325984E+03   -0.44997E-02   -0.23629E-02 18687   0.741E-01    0.153E+00
DAV:   5    -0.586577734377E+03    0.45916E-02   -0.69001E-03 20235   0.383E-01    0.465E-01
DAV:   6    -0.586577772335E+03   -0.37958E-04   -0.18102E-03 19110   0.141E-01    0.352E-01
DAV:   7    -0.586577761395E+03    0.10940E-04   -0.16479E-04 18012   0.532E-02    0.136E-01
DAV:   8    -0.586577752958E+03    0.84371E-05   -0.75727E-06  9075   0.198E-02
   1 F= -.58657775E+03 E0= -.58656391E+03  d E =-.276837E-01
```

Its density was then held while many empty bands were found on other meshes. ε₂ is the sum of the squared dipoles of all the vertical transitions at each energy, broadened by Gaussians of 0.2 eV, and ε₁ follows from it by the Kramers–Kronig relation. This treats electrons and holes as independent, so it has no excitons, no local fields and no transitions that need a phonon. These are the optical run's main settings.

```
ENCUT = 600
NBANDS = 194
ISMEAR = 0
SIGMA = 0.2
METAGGA = R2SCAN
LUSE_VDW = True
BPARAM = 11.95
CPARAM = 0.0093
ICHARG = 11
LOPTICS = True
OMEGAMAX = 120
NEDOS = 12001
CSHIFT = 0.01
```

### Convergence

Bands cross the Fermi level, so there is no gap, and the free electrons screen light with a plasma energy ωp, which their velocities at the Fermi level set. The run has no spin. Magnetic order or a larger cell, which it doesn't allow, could open a gap. A run is complete up to its top band's lowest level, measured from the Fermi level, and VASP rounds the number of bands up to suit its processors.

On the 7×7×5 mesh VASP gives this tensor of ωp², in eV²:

```
 plasma frequency squared (from intraband transitions)
       0.243      -0.000      -1.253
      -0.000       0.005       0.000
      -1.253       0.000       6.719
```

On the 8×8×5 mesh VASP gives this tensor of ωp², in eV²:

```
 plasma frequency squared (from intraband transitions)
       0.243      -0.000      -1.253
      -0.000       0.005       0.000
      -1.253       0.000       6.719
```

On the 8×8×6 mesh VASP gives this tensor of ωp², in eV²:

```
 plasma frequency squared (from intraband transitions)
       0.215      -0.000      -1.096
      -0.000       0.006       0.000
      -1.096       0.000       5.835
```

| Mesh | Distinct points | Bands | Complete to (eV) | ωp² along x (eV²) | Along y | Along z |
| --- | --- | --- | --- | --- | --- | --- |
| 7×7×5 | 72 | 210 | 23 | 0.24 | 0.01 | 6.72 |
| 8×8×5 | 93 | 240 | 26.83 | 0.24 | 0.01 | 6.72 |
| 8×8×6 | 114 | 240 | 26.83 | 0.21 | 0.01 | 5.83 |

A metal's sums are rough, so the meshes are averaged. The free electrons add −ωp² / (ω (ω + iγ)) to the tensor, with an assumed damping γ of 0.1 eV. VASP's mean ωp² is 2.221 eV², whose root is 1.49 eV. That is rough, and its filling is smeared by 0.2 eV. The calculation of the carriers, which interpolates the bands to a far denser mesh, gave principal plasma energies of 0.088, 0.112 and 2.468 eV. Those are used from here on, along their own axes: 0.088 eV along (0.00, 1.00, 0.00), 0.112 eV along (0.98, 0.00, 0.18) and 2.468 eV along (-0.18, 0.00, 0.98).

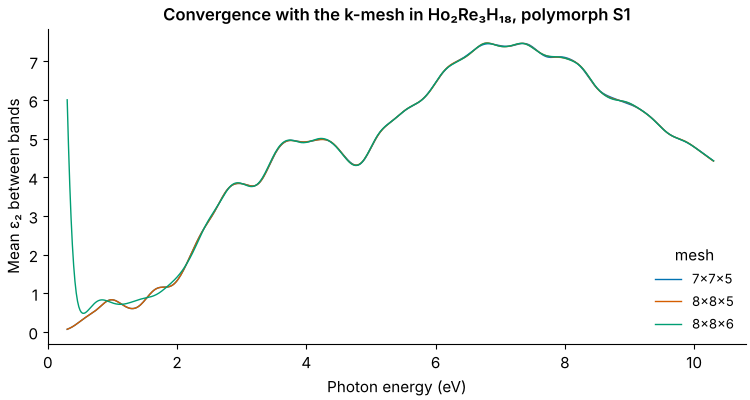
The mean ε₂ of transitions between bands on each k-mesh, as calculated, with no shift and no further smoothing.

### The spectrum

These are rows of VASP's imaginary part, every 0.1 eV and then every 0.5, on the 8×8×6 mesh, which has only the transitions between bands.

```
  frequency dependent IMAGINARY DIELECTRIC FUNCTION (independent particle, no local field effects) density-density
     E(ev)      X         Y         Z        XY        YZ        ZX
    0.100000    1.220535    0.013313   38.591864   -0.000000    0.000000   -6.829903
    0.200000    1.193367    0.016039   37.677161   -0.000000    0.000000   -6.665731
    0.300000    0.557248    0.015812   17.422497   -0.000000    0.000000   -3.071680
    0.400000    0.172182    0.023910    4.937570   -0.000000    0.000000   -0.841113
    0.500000    0.082363    0.047662    1.535347   -0.000000    0.000000   -0.205222
    0.600000    0.103174    0.093974    1.366538   -0.000000    0.000000   -0.142983
    0.700000    0.151461    0.158137    1.796578   -0.000000    0.000000   -0.208169
    0.800000    0.202148    0.217775    2.040698   -0.000000    0.000000   -0.256405
    0.900000    0.249546    0.264711    1.923106   -0.000000    0.000000   -0.243707
    1.000000    0.299960    0.320156    1.631038   -0.000000    0.000000   -0.212695
    1.100000    0.355726    0.388860    1.399994   -0.000000    0.000000   -0.207415
    1.200000    0.402634    0.441056    1.338284   -0.000000    0.000000   -0.227183
    1.300000    0.421588    0.453181    1.448576   -0.000000    0.000000   -0.241831
    1.400000    0.422982    0.438096    1.632035   -0.000000    0.000000   -0.219647
    1.500000    0.444828    0.437926    1.742203   -0.000000    0.000000   -0.170233
    1.600000    0.512877    0.486260    1.741748   -0.000000    0.000000   -0.128837
    1.700000    0.628553    0.579212    1.749624   -0.000000    0.000000   -0.097314
    1.800000    0.787396    0.695908    1.836596   -0.000000    0.000000   -0.046545
    1.900000    0.983605    0.838334    1.935932    0.000000    0.000000    0.025209
    2.000000    1.190155    1.026843    2.042472    0.000000    0.000000    0.073616
    2.100000    1.381603    1.259492    2.263679    0.000000    0.000000    0.052472
    2.200000    1.573196    1.514024    2.655750   -0.000000    0.000000   -0.031088
    2.300000    1.793012    1.808008    3.164184   -0.000000    0.000000   -0.105940
    2.400000    2.042815    2.200064    3.609517   -0.000000    0.000000   -0.104143
    2.500000    2.279288    2.712260    3.797935   -0.000000    0.000000   -0.045709
    2.600000    2.454594    3.330508    3.787151   -0.000000   -0.000000   -0.003400
    2.700000    2.579950    4.014212    3.804227   -0.000000   -0.000000    0.005613
    2.800000    2.648646    4.609848    3.907804    0.000000   -0.000000    0.025270
    2.900000    2.601782    4.924299    4.026801    0.000000   -0.000000    0.080664
    3.000000    2.471461    4.893516    4.157758    0.000000   -0.000000    0.117059
    3.100000    2.399136    4.608013    4.324433    0.000000   -0.000000    0.048160
    3.200000    2.491345    4.298891    4.544486   -0.000000   -0.000000   -0.096281
    3.300000    2.728835    4.238247    4.840505   -0.000000   -0.000000   -0.156563
    3.400000    3.014579    4.520744    5.188993   -0.000000   -0.000000   -0.014814
    3.500000    3.289006    4.960491    5.503573    0.000000   -0.000000    0.308784
    3.600000    3.534261    5.297105    5.687427    0.000000   -0.000000    0.679186
    3.700000    3.724294    5.463274    5.678106    0.000000   -0.000000    0.896919
    3.800000    3.871483    5.541375    5.442615    0.000000   -0.000000    0.852409
    3.900000    4.074225    5.608685    5.036214    0.000000   -0.000000    0.642677
    4.000000    4.410970    5.693424    4.612541    0.000000   -0.000000    0.425592
    4.100000    4.814521    5.764970    4.295998    0.000000   -0.000000    0.260967
    4.200000    5.129274    5.773185    4.110870    0.000000   -0.000000    0.140189
    4.300000    5.226137    5.719622    4.017369    0.000000   -0.000000    0.034330
    4.400000    5.043008    5.677064    3.947555   -0.000000   -0.000000   -0.080229
    4.500000    4.636360    5.711252    3.807484   -0.000000   -0.000000   -0.181439
    4.600000    4.181370    5.799375    3.555398   -0.000000   -0.000000   -0.225622
    4.700000    3.853335    5.890516    3.296650   -0.000000   -0.000000   -0.220405
    4.800000    3.746564    6.018790    3.187669   -0.000000   -0.000000   -0.215504
    4.900000    3.877429    6.286422    3.267652   -0.000000   -0.000000   -0.244976
    5.000000    4.202170    6.679787    3.452552   -0.000000   -0.000000   -0.315336
    5.100000    4.649137    6.973895    3.623071   -0.000000   -0.000000   -0.426107
    5.200000    5.164678    6.979410    3.718645   -0.000000   -0.000000   -0.582416
    5.300000    5.734332    6.752312    3.784361   -0.000000   -0.000000   -0.766295
    5.400000    6.320711    6.462871    3.893349   -0.000000   -0.000000   -0.928291
    5.500000    6.792866    6.231380    4.078648   -0.000000   -0.000000   -1.053433
    5.600000    7.033022    6.081768    4.338011   -0.000000   -0.000000   -1.174951
    5.700000    7.100362    5.992336    4.632461   -0.000000   -0.000000   -1.290056
    5.800000    7.157507    5.982888    4.924904   -0.000000   -0.000000   -1.346580
    5.900000    7.300448    6.088686    5.231924   -0.000000   -0.000000   -1.312906
    6.000000    7.535816    6.271205    5.561654   -0.000000   -0.000000   -1.178033
    6.100000    7.794353    6.440571    5.851861   -0.000000   -0.000000   -0.931537
    6.200000    7.954897    6.566338    6.059499   -0.000000   -0.000000   -0.624466
    6.300000    7.972438    6.691497    6.223800   -0.000000   -0.000000   -0.377327
    6.400000    7.955775    6.840724    6.363264   -0.000000   -0.000000   -0.259174
    6.500000    8.055483    6.993729    6.444958   -0.000000   -0.000000   -0.218042
    6.600000    8.293997    7.125316    6.485441   -0.000000   -0.000000   -0.172567
    6.700000    8.523955    7.231631    6.522917   -0.000000   -0.000000   -0.120863
    6.800000    8.556722    7.354487    6.511734   -0.000000   -0.000000   -0.116681
    6.900000    8.351392    7.565046    6.402053   -0.000000   -0.000000   -0.176630
    7.000000    8.060288    7.872666    6.243289   -0.000000   -0.000000   -0.248406
    7.100000    7.859958    8.198951    6.099691   -0.000000   -0.000000   -0.257337
    7.200000    7.816355    8.453495    6.003604   -0.000000   -0.000000   -0.170045
    7.300000    7.860849    8.545500    5.990812   -0.000000   -0.000000   -0.006113
    7.400000    7.833823    8.422682    6.082526    0.000000   -0.000000    0.183789
    7.500000    7.655995    8.159168    6.248165    0.000000   -0.000000    0.330026
    7.600000    7.424377    7.899201    6.391668    0.000000   -0.000000    0.377158
    7.700000    7.281535    7.754968    6.428529    0.000000   -0.000000    0.336887
    7.800000    7.260072    7.754397    6.363886    0.000000   -0.000000    0.277719
    7.900000    7.282048    7.820397    6.249550    0.000000   -0.000000    0.244118
    8.000000    7.266538    7.844190    6.145189    0.000000   -0.000000    0.219727
    8.100000    7.193746    7.776352    6.107613    0.000000   -0.000000    0.186693
    8.200000    7.074781    7.599292    6.127377    0.000000   -0.000000    0.166286
    8.300000    6.915257    7.283430    6.109316    0.000000   -0.000000    0.163693
    8.400000    6.746553    6.874374    5.984835    0.000000   -0.000000    0.143592
    8.500000    6.645456    6.499222    5.782125    0.000000   -0.000000    0.097648
    8.600000    6.659978    6.224182    5.555248    0.000000   -0.000000    0.062613
    8.700000    6.749526    6.043396    5.351130   -0.000000   -0.000000    0.048049
    8.800000    6.818325    5.944703    5.238803   -0.000000   -0.000000    0.012920
    8.900000    6.793612    5.879082    5.248040   -0.000000   -0.000000   -0.075664
    9.000000    6.683691    5.755367    5.324080   -0.000000   -0.000000   -0.209390
    9.100000    6.543782    5.535490    5.415113   -0.000000   -0.000000   -0.349808
    9.200000    6.376266    5.277958    5.510705   -0.000000   -0.000000   -0.447141
    9.300000    6.127704    5.059951    5.597349   -0.000000   -0.000000   -0.482434
    9.400000    5.792934    4.896983    5.641492   -0.000000   -0.000000   -0.478608
    9.500000    5.454394    4.756647    5.623636   -0.000000   -0.000000   -0.455898
    9.600000    5.210107    4.625334    5.571779   -0.000000   -0.000000   -0.426702
    9.700000    5.085200    4.524505    5.514299   -0.000000   -0.000000   -0.404847
    9.800000    5.030939    4.464752    5.429120   -0.000000   -0.000000   -0.384904
    9.900000    4.976411    4.412710    5.295837   -0.000000   -0.000000   -0.359343
   10.000000    4.881028    4.329327    5.148308   -0.000000   -0.000000   -0.341612
   10.100000    4.772568    4.213012    5.016229   -0.000000   -0.000000   -0.339149
   10.200000    4.689803    4.077824    4.876992   -0.000000   -0.000000   -0.341096
   10.300000    4.623281    3.945716    4.713964   -0.000000   -0.000000   -0.337063
   10.500000    4.560083    3.796344    4.483614   -0.000000   -0.000000   -0.285051
   11.000000    4.112258    3.449584    4.282107   -0.000000   -0.000000   -0.029758
   11.500000    3.358269    3.006110    4.079179   -0.000000    0.000000   -0.034860
   12.000000    2.994678    3.048163    3.531069    0.000000   -0.000000    0.150668
   12.500000    2.743836    2.841676    3.238620    0.000000   -0.000000    0.315111
   13.000000    2.578967    2.581984    2.932262    0.000000   -0.000000    0.015537
   13.500000    2.466811    2.327388    2.646927    0.000000   -0.000000    0.101624
   14.000000    2.115330    2.101654    2.228141    0.000000   -0.000000    0.042062
   14.500000    1.819113    1.950013    1.937067    0.000000   -0.000000    0.036503
   15.000000    1.721461    1.781400    1.811932    0.000000   -0.000000    0.039576
   15.500000    1.540074    1.663133    1.601581    0.000000   -0.000000    0.043505
   16.000000    1.473200    1.555731    1.495322    0.000000   -0.000000    0.039552
   16.500000    1.344552    1.405690    1.269493    0.000000   -0.000000    0.028707
   17.000000    1.124534    1.345486    1.033862    0.000000   -0.000000    0.042679
   17.500000    0.995761    1.166387    0.893883    0.000000   -0.000000    0.032580
   18.000000    0.860213    0.956241    0.876397    0.000000   -0.000000    0.014197
   18.500000    0.756669    0.829062    0.816027   -0.000000   -0.000000   -0.005926
   19.000000    0.666936    0.716250    0.751953    0.000000   -0.000000    0.008724
   19.500000    0.644235    0.649345    0.690776    0.000000   -0.000000    0.013016
   20.000000    0.531294    0.560411    0.630303    0.000000   -0.000000    0.027353
   20.500000    0.487876    0.515833    0.595101    0.000000   -0.000000    0.048088
   21.000000    0.463139    0.459658    0.566593    0.000000   -0.000000    0.050537
   21.500000    0.443555    0.441671    0.499196    0.000000   -0.000000    0.036792
   22.000000    0.413434    0.423468    0.446340    0.000000   -0.000000    0.026222
   22.500000    0.404483    0.414770    0.405316    0.000000   -0.000000    0.033046
   23.000000    0.372679    0.379775    0.374927    0.000000   -0.000000    0.028836
```

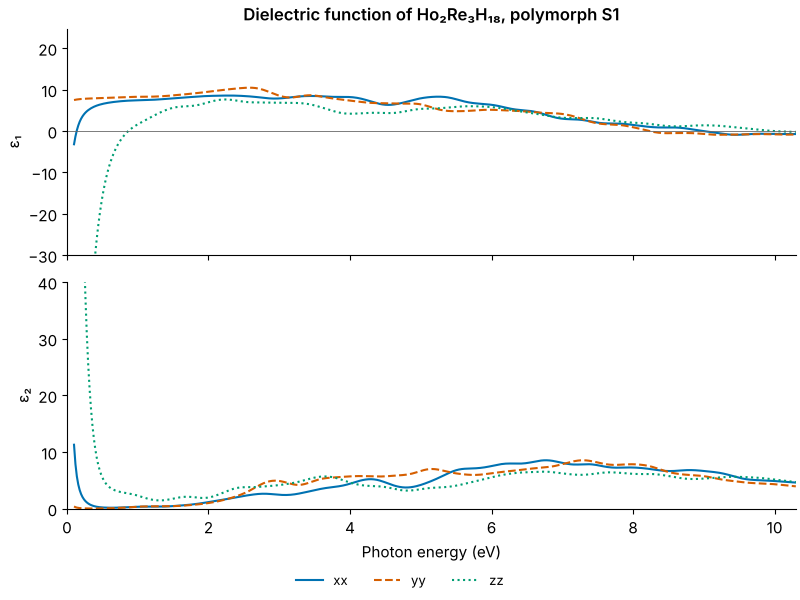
The real (top) and imaginary (bottom) diagonal parts of the dielectric tensor from independent transitions in r²SCAN+rVV10, with the free electrons' term. It is drawn from 0.1 eV, with the scales cut.

The table gives the tensor that results, in the axes above, each value as a mean over 0.02 eV. The complex index is n + ik = √ε, the absorption coefficient is α = 4πk/λ, and the reflectance face on is |(√ε − 1)/(√ε + 1)|². In the table n, k and α are those of the mean of the tensor's diagonal, and R is the mean over its three principal polarisations.

| Energy (eV) | ε₁ xx | ε₁ yy | ε₁ zz | ε₁ xz | ε₂ xx | ε₂ yy | ε₂ zz | ε₂ xz | n | k | α (1/µm) | R (%) |
| --- | --- | --- | --- | --- | --- | --- | --- | --- | --- | --- | --- | --- |
| 0.2 | 2.98 | 7.74 | -110.05 | 21.87 | 2.58 | 0.09 | 71.46 | -13.20 | 2.025 | 6.100 | 12.37 | 44.5 |
| 0.3 | 5.04 | 7.84 | -55.30 | 11.64 | 0.93 | 0.04 | 25.55 | -4.69 | 1.126 | 3.925 | 11.94 | 44.4 |
| 0.4 | 6.01 | 7.91 | -29.68 | 6.88 | 0.40 | 0.04 | 10.57 | -1.91 | 0.760 | 2.415 | 9.79 | 44.3 |
| 0.5 | 6.55 | 7.98 | -15.92 | 4.33 | 0.23 | 0.06 | 5.52 | -0.96 | 0.873 | 1.108 | 5.62 | 43.4 |
| 0.6 | 6.88 | 8.05 | -8.31 | 2.91 | 0.18 | 0.08 | 3.80 | -0.62 | 1.548 | 0.438 | 2.66 | 41.0 |
| 0.7 | 7.10 | 8.13 | -3.90 | 2.09 | 0.19 | 0.12 | 3.14 | -0.48 | 1.966 | 0.293 | 2.08 | 35.7 |
| 0.8 | 7.26 | 8.20 | -1.20 | 1.56 | 0.23 | 0.19 | 2.85 | -0.41 | 2.194 | 0.249 | 2.02 | 27.9 |
| 0.9 | 7.37 | 8.25 | 0.48 | 1.23 | 0.30 | 0.28 | 2.62 | -0.37 | 2.328 | 0.229 | 2.09 | 21.9 |
| 1.0 | 7.43 | 8.27 | 1.62 | 1.01 | 0.35 | 0.36 | 2.31 | -0.34 | 2.411 | 0.209 | 2.12 | 19.5 |
| 1.1 | 7.48 | 8.28 | 2.55 | 0.86 | 0.37 | 0.40 | 1.92 | -0.30 | 2.477 | 0.181 | 2.02 | 18.7 |
| 1.2 | 7.54 | 8.31 | 3.47 | 0.73 | 0.37 | 0.42 | 1.60 | -0.25 | 2.542 | 0.157 | 1.91 | 19.0 |
| 1.3 | 7.64 | 8.37 | 4.34 | 0.62 | 0.37 | 0.42 | 1.47 | -0.22 | 2.608 | 0.144 | 1.90 | 19.8 |
| 1.4 | 7.77 | 8.47 | 5.08 | 0.54 | 0.40 | 0.42 | 1.55 | -0.21 | 2.670 | 0.148 | 2.09 | 20.8 |
| 1.5 | 7.90 | 8.61 | 5.62 | 0.49 | 0.47 | 0.45 | 1.78 | -0.21 | 2.721 | 0.165 | 2.51 | 21.6 |
| 1.6 | 8.03 | 8.77 | 5.89 | 0.48 | 0.56 | 0.51 | 2.02 | -0.20 | 2.756 | 0.187 | 3.03 | 22.2 |
| 1.7 | 8.15 | 8.93 | 6.00 | 0.47 | 0.67 | 0.60 | 2.12 | -0.14 | 2.781 | 0.203 | 3.49 | 22.5 |
| 1.8 | 8.28 | 9.10 | 6.14 | 0.44 | 0.80 | 0.70 | 2.03 | -0.06 | 2.807 | 0.210 | 3.82 | 22.8 |
| 1.9 | 8.39 | 9.29 | 6.47 | 0.36 | 0.97 | 0.84 | 1.91 | 0.01 | 2.846 | 0.217 | 4.19 | 23.3 |
| 2.0 | 8.47 | 9.49 | 6.96 | 0.27 | 1.17 | 1.00 | 1.98 | 0.03 | 2.892 | 0.239 | 4.85 | 23.9 |
| 2.1 | 8.53 | 9.71 | 7.39 | 0.19 | 1.37 | 1.22 | 2.31 | 0.01 | 2.936 | 0.278 | 5.93 | 24.6 |
| 2.2 | 8.56 | 9.92 | 7.61 | 0.14 | 1.58 | 1.50 | 2.80 | -0.03 | 2.967 | 0.330 | 7.36 | 25.2 |
| 2.3 | 8.57 | 10.11 | 7.58 | 0.13 | 1.80 | 1.83 | 3.30 | -0.07 | 2.984 | 0.387 | 9.02 | 25.6 |
| 2.4 | 8.54 | 10.28 | 7.35 | 0.16 | 2.04 | 2.22 | 3.66 | -0.09 | 2.987 | 0.442 | 10.75 | 25.9 |
| 2.5 | 8.46 | 10.42 | 7.08 | 0.20 | 2.26 | 2.71 | 3.80 | -0.07 | 2.983 | 0.490 | 12.41 | 26.0 |
| 2.6 | 8.34 | 10.47 | 6.95 | 0.20 | 2.45 | 3.32 | 3.81 | -0.03 | 2.979 | 0.536 | 14.12 | 26.1 |
| 2.7 | 8.17 | 10.29 | 6.91 | 0.19 | 2.60 | 4.01 | 3.85 | 0.01 | 2.967 | 0.588 | 16.09 | 26.2 |
| 2.8 | 7.98 | 9.81 | 6.89 | 0.17 | 2.65 | 4.61 | 3.94 | 0.04 | 2.938 | 0.636 | 18.04 | 26.1 |
| 2.9 | 7.86 | 9.16 | 6.86 | 0.15 | 2.57 | 4.92 | 4.04 | 0.08 | 2.898 | 0.664 | 19.50 | 25.9 |
| 3.0 | 7.88 | 8.54 | 6.86 | 0.07 | 2.46 | 4.90 | 4.18 | 0.10 | 2.865 | 0.671 | 20.41 | 25.6 |
| 3.1 | 8.02 | 8.16 | 6.84 | -0.01 | 2.42 | 4.61 | 4.35 | 0.04 | 2.849 | 0.666 | 20.93 | 25.5 |
| 3.2 | 8.22 | 8.14 | 6.80 | 0.03 | 2.52 | 4.29 | 4.56 | -0.10 | 2.857 | 0.663 | 21.50 | 25.6 |
| 3.3 | 8.38 | 8.40 | 6.74 | 0.22 | 2.73 | 4.22 | 4.84 | -0.16 | 2.882 | 0.682 | 22.80 | 26.0 |
| 3.4 | 8.46 | 8.63 | 6.55 | 0.45 | 3.00 | 4.51 | 5.18 | -0.02 | 2.900 | 0.729 | 25.12 | 26.6 |
| 3.5 | 8.46 | 8.58 | 6.19 | 0.56 | 3.28 | 4.95 | 5.50 | 0.30 | 2.893 | 0.791 | 28.04 | 26.9 |
| 3.6 | 8.39 | 8.32 | 5.70 | 0.41 | 3.53 | 5.29 | 5.68 | 0.67 | 2.861 | 0.844 | 30.81 | 27.0 |
| 3.7 | 8.30 | 8.02 | 5.15 | 0.05 | 3.73 | 5.45 | 5.66 | 0.89 | 2.816 | 0.879 | 32.96 | 27.0 |
| 3.8 | 8.24 | 7.78 | 4.64 | -0.35 | 3.89 | 5.55 | 5.44 | 0.85 | 2.772 | 0.894 | 34.43 | 26.8 |
| 3.9 | 8.25 | 7.57 | 4.30 | -0.60 | 4.09 | 5.63 | 5.04 | 0.65 | 2.741 | 0.898 | 35.48 | 26.4 |
| 4.0 | 8.21 | 7.37 | 4.19 | -0.71 | 4.42 | 5.71 | 4.62 | 0.44 | 2.721 | 0.904 | 36.63 | 26.1 |
| 4.1 | 8.02 | 7.15 | 4.23 | -0.74 | 4.80 | 5.76 | 4.30 | 0.28 | 2.703 | 0.917 | 38.09 | 25.8 |
| 4.2 | 7.63 | 6.95 | 4.33 | -0.75 | 5.11 | 5.76 | 4.10 | 0.15 | 2.678 | 0.932 | 39.66 | 25.5 |
| 4.3 | 7.12 | 6.80 | 4.41 | -0.76 | 5.21 | 5.72 | 4.01 | 0.03 | 2.645 | 0.942 | 41.03 | 25.2 |
| 4.4 | 6.63 | 6.74 | 4.40 | -0.75 | 5.04 | 5.69 | 3.95 | -0.09 | 2.608 | 0.938 | 41.84 | 24.8 |
| 4.5 | 6.35 | 6.72 | 4.34 | -0.69 | 4.64 | 5.72 | 3.82 | -0.18 | 2.577 | 0.917 | 41.83 | 24.2 |
| 4.6 | 6.37 | 6.68 | 4.35 | -0.63 | 4.19 | 5.81 | 3.57 | -0.23 | 2.564 | 0.882 | 41.11 | 23.7 |
| 4.7 | 6.65 | 6.63 | 4.52 | -0.59 | 3.86 | 5.90 | 3.32 | -0.23 | 2.579 | 0.845 | 40.24 | 23.5 |
| 4.8 | 7.09 | 6.63 | 4.84 | -0.60 | 3.75 | 6.02 | 3.20 | -0.22 | 2.620 | 0.825 | 40.14 | 23.8 |
| 4.9 | 7.54 | 6.63 | 5.15 | -0.66 | 3.88 | 6.28 | 3.27 | -0.24 | 2.672 | 0.838 | 41.60 | 24.6 |
| 5.0 | 7.91 | 6.44 | 5.35 | -0.73 | 4.20 | 6.67 | 3.45 | -0.31 | 2.709 | 0.881 | 44.62 | 25.4 |
| 5.1 | 8.16 | 6.00 | 5.42 | -0.78 | 4.64 | 6.96 | 3.62 | -0.43 | 2.720 | 0.933 | 48.22 | 26.1 |
| 5.2 | 8.28 | 5.46 | 5.46 | -0.80 | 5.15 | 6.99 | 3.72 | -0.58 | 2.711 | 0.975 | 51.37 | 26.4 |
| 5.3 | 8.28 | 5.04 | 5.55 | -0.77 | 5.73 | 6.77 | 3.78 | -0.75 | 2.702 | 1.004 | 53.93 | 26.6 |
| 5.4 | 8.08 | 4.84 | 5.70 | -0.68 | 6.32 | 6.47 | 3.89 | -0.91 | 2.696 | 1.031 | 56.44 | 26.8 |
| 5.5 | 7.68 | 4.79 | 5.86 | -0.56 | 6.80 | 6.24 | 4.07 | -1.05 | 2.689 | 1.060 | 59.10 | 26.9 |
| 5.6 | 7.21 | 4.82 | 5.97 | -0.42 | 7.03 | 6.08 | 4.34 | -1.18 | 2.679 | 1.086 | 61.61 | 27.1 |
| 5.7 | 6.86 | 4.90 | 6.00 | -0.21 | 7.10 | 5.98 | 4.64 | -1.30 | 2.672 | 1.105 | 63.86 | 27.3 |
| 5.8 | 6.65 | 5.02 | 5.97 | 0.06 | 7.16 | 5.98 | 4.94 | -1.35 | 2.674 | 1.127 | 66.22 | 27.5 |
| 5.9 | 6.51 | 5.12 | 5.91 | 0.34 | 7.30 | 6.09 | 5.23 | -1.31 | 2.681 | 1.158 | 69.24 | 28.0 |
| 6.0 | 6.34 | 5.14 | 5.79 | 0.61 | 7.54 | 6.27 | 5.54 | -1.16 | 2.683 | 1.202 | 73.10 | 28.6 |
| 6.1 | 6.05 | 5.08 | 5.59 | 0.80 | 7.80 | 6.44 | 5.84 | -0.92 | 2.672 | 1.252 | 77.41 | 29.1 |
| 6.2 | 5.66 | 4.99 | 5.33 | 0.86 | 7.96 | 6.57 | 6.07 | -0.63 | 2.648 | 1.296 | 81.47 | 29.4 |
| 6.3 | 5.31 | 4.92 | 5.06 | 0.78 | 7.97 | 6.69 | 6.25 | -0.39 | 2.620 | 1.330 | 84.95 | 29.6 |
| 6.4 | 5.09 | 4.83 | 4.77 | 0.66 | 7.96 | 6.84 | 6.37 | -0.27 | 2.597 | 1.359 | 88.16 | 29.7 |
| 6.5 | 4.94 | 4.71 | 4.49 | 0.58 | 8.07 | 7.00 | 6.44 | -0.22 | 2.578 | 1.390 | 91.58 | 30.0 |
| 6.6 | 4.71 | 4.56 | 4.24 | 0.53 | 8.29 | 7.13 | 6.49 | -0.17 | 2.558 | 1.427 | 95.49 | 30.3 |
| 6.7 | 4.29 | 4.43 | 3.97 | 0.47 | 8.50 | 7.23 | 6.54 | -0.12 | 2.528 | 1.468 | 99.71 | 30.7 |
| 6.8 | 3.76 | 4.35 | 3.66 | 0.38 | 8.54 | 7.35 | 6.52 | -0.12 | 2.486 | 1.503 | 103.55 | 30.9 |
| 6.9 | 3.28 | 4.28 | 3.39 | 0.34 | 8.36 | 7.56 | 6.40 | -0.18 | 2.443 | 1.523 | 106.51 | 31.0 |
| 7.0 | 2.98 | 4.13 | 3.22 | 0.37 | 8.09 | 7.87 | 6.24 | -0.25 | 2.409 | 1.536 | 108.97 | 31.0 |
| 7.1 | 2.86 | 3.82 | 3.14 | 0.48 | 7.87 | 8.20 | 6.10 | -0.25 | 2.382 | 1.551 | 111.58 | 31.1 |
| 7.2 | 2.79 | 3.36 | 3.13 | 0.59 | 7.80 | 8.46 | 6.00 | -0.17 | 2.359 | 1.573 | 114.76 | 31.3 |
| 7.3 | 2.63 | 2.79 | 3.16 | 0.65 | 7.84 | 8.55 | 5.99 | -0.01 | 2.329 | 1.602 | 118.52 | 31.6 |
| 7.4 | 2.33 | 2.24 | 3.16 | 0.61 | 7.84 | 8.42 | 6.09 | 0.18 | 2.287 | 1.629 | 122.18 | 32.0 |
| 7.5 | 2.03 | 1.86 | 3.06 | 0.48 | 7.68 | 8.15 | 6.26 | 0.32 | 2.240 | 1.644 | 124.95 | 32.1 |
| 7.6 | 1.86 | 1.67 | 2.84 | 0.30 | 7.44 | 7.89 | 6.39 | 0.38 | 2.199 | 1.647 | 126.84 | 32.0 |
| 7.7 | 1.83 | 1.58 | 2.56 | 0.16 | 7.27 | 7.75 | 6.42 | 0.34 | 2.169 | 1.648 | 128.58 | 32.0 |
| 7.8 | 1.80 | 1.48 | 2.32 | 0.09 | 7.25 | 7.76 | 6.35 | 0.28 | 2.148 | 1.657 | 131.00 | 32.1 |
| 7.9 | 1.68 | 1.26 | 2.14 | 0.05 | 7.28 | 7.83 | 6.24 | 0.25 | 2.122 | 1.676 | 134.23 | 32.3 |
| 8.0 | 1.48 | 0.92 | 2.03 | 0.01 | 7.27 | 7.85 | 6.15 | 0.22 | 2.088 | 1.698 | 137.68 | 32.7 |
| 8.1 | 1.26 | 0.53 | 1.94 | -0.03 | 7.20 | 7.78 | 6.12 | 0.19 | 2.048 | 1.717 | 141.00 | 33.0 |
| 8.2 | 1.06 | 0.12 | 1.80 | -0.05 | 7.07 | 7.60 | 6.14 | 0.17 | 2.000 | 1.734 | 144.13 | 33.4 |
| 8.3 | 0.92 | -0.25 | 1.57 | -0.08 | 6.90 | 7.28 | 6.10 | 0.16 | 1.943 | 1.740 | 146.40 | 33.6 |
| 8.4 | 0.86 | -0.47 | 1.35 | -0.13 | 6.74 | 6.87 | 5.97 | 0.14 | 1.888 | 1.728 | 147.09 | 33.4 |
| 8.5 | 0.87 | -0.52 | 1.20 | -0.17 | 6.65 | 6.49 | 5.77 | 0.10 | 1.850 | 1.704 | 146.82 | 33.0 |
| 8.6 | 0.85 | -0.49 | 1.13 | -0.20 | 6.68 | 6.23 | 5.56 | 0.07 | 1.827 | 1.685 | 146.84 | 32.7 |
| 8.7 | 0.73 | -0.47 | 1.16 | -0.23 | 6.77 | 6.06 | 5.36 | 0.04 | 1.811 | 1.675 | 147.66 | 32.5 |
| 8.8 | 0.50 | -0.48 | 1.26 | -0.29 | 6.82 | 5.95 | 5.25 | 0.01 | 1.796 | 1.673 | 149.24 | 32.5 |
| 8.9 | 0.23 | -0.56 | 1.35 | -0.36 | 6.78 | 5.87 | 5.25 | -0.08 | 1.777 | 1.679 | 151.44 | 32.7 |
| 9.0 | -0.01 | -0.71 | 1.39 | -0.38 | 6.66 | 5.75 | 5.32 | -0.21 | 1.752 | 1.687 | 153.88 | 33.0 |
| 9.1 | -0.24 | -0.84 | 1.37 | -0.34 | 6.54 | 5.53 | 5.41 | -0.35 | 1.721 | 1.693 | 156.16 | 33.3 |
| 9.2 | -0.48 | -0.90 | 1.29 | -0.23 | 6.38 | 5.28 | 5.51 | -0.45 | 1.687 | 1.696 | 158.13 | 33.6 |
| 9.3 | -0.72 | -0.88 | 1.15 | -0.12 | 6.13 | 5.06 | 5.59 | -0.48 | 1.651 | 1.695 | 159.80 | 33.7 |
| 9.4 | -0.88 | -0.85 | 0.97 | -0.03 | 5.80 | 4.90 | 5.64 | -0.47 | 1.613 | 1.689 | 160.91 | 33.8 |
| 9.5 | -0.89 | -0.84 | 0.78 | 0.04 | 5.46 | 4.76 | 5.62 | -0.46 | 1.577 | 1.674 | 161.17 | 33.6 |
| 9.6 | -0.80 | -0.80 | 0.61 | 0.09 | 5.21 | 4.62 | 5.58 | -0.44 | 1.552 | 1.655 | 160.99 | 33.2 |
| 9.7 | -0.69 | -0.75 | 0.44 | 0.13 | 5.08 | 4.52 | 5.52 | -0.41 | 1.536 | 1.641 | 161.36 | 32.9 |
| 9.8 | -0.65 | -0.73 | 0.27 | 0.17 | 5.02 | 4.47 | 5.43 | -0.38 | 1.520 | 1.637 | 162.61 | 32.9 |
| 9.9 | -0.66 | -0.76 | 0.11 | 0.18 | 4.97 | 4.41 | 5.30 | -0.35 | 1.496 | 1.636 | 164.16 | 33.0 |
| 10.0 | -0.70 | -0.81 | -0.01 | 0.19 | 4.89 | 4.33 | 5.15 | -0.34 | 1.468 | 1.631 | 165.30 | 33.0 |
| 10.1 | -0.72 | -0.85 | -0.09 | 0.21 | 4.79 | 4.21 | 5.01 | -0.35 | 1.440 | 1.621 | 165.89 | 33.0 |
| 10.2 | -0.72 | -0.86 | -0.16 | 0.25 | 4.70 | 4.07 | 4.86 | -0.35 | 1.414 | 1.607 | 166.09 | 32.8 |
| 10.5 | -0.71 | -0.78 | -0.17 | 0.37 | 4.56 | 3.80 | 4.50 | -0.28 | 1.373 | 1.561 | 166.13 | 32.0 |
| 11.0 | -1.30 | -0.70 | -0.16 | 0.35 | 4.11 | 3.46 | 4.29 | -0.03 | 1.283 | 1.539 | 171.59 | 32.6 |
| 11.5 | -1.18 | -0.60 | -0.56 | 0.33 | 3.35 | 3.00 | 4.08 | -0.03 | 1.180 | 1.473 | 171.65 | 32.0 |
| 12.0 | -1.02 | -0.63 | -0.84 | 0.39 | 2.99 | 3.06 | 3.53 | 0.15 | 1.111 | 1.436 | 174.70 | 32.1 |
| 12.5 | -0.95 | -0.63 | -0.80 | 0.06 | 2.74 | 2.85 | 3.25 | 0.31 | 1.062 | 1.386 | 175.61 | 31.4 |
| 13.0 | -0.76 | -0.72 | -0.89 | -0.01 | 2.57 | 2.59 | 2.94 | 0.02 | 1.005 | 1.341 | 176.72 | 30.9 |
| 13.5 | -0.92 | -0.77 | -1.02 | 0.11 | 2.47 | 2.33 | 2.65 | 0.10 | 0.932 | 1.331 | 182.18 | 32.3 |
| 14.0 | -0.97 | -0.63 | -1.03 | 0.00 | 2.12 | 2.10 | 2.22 | 0.04 | 0.848 | 1.265 | 179.43 | 32.3 |
| 14.5 | -0.81 | -0.63 | -0.84 | 0.07 | 1.82 | 1.95 | 1.94 | 0.03 | 0.803 | 1.185 | 174.20 | 31.1 |
| 15.0 | -0.71 | -0.60 | -0.78 | 0.04 | 1.73 | 1.79 | 1.81 | 0.04 | 0.779 | 1.141 | 173.47 | 30.3 |
| 15.5 | -0.68 | -0.54 | -0.71 | 0.02 | 1.54 | 1.67 | 1.61 | 0.04 | 0.737 | 1.091 | 171.36 | 30.0 |
| 16.0 | -0.60 | -0.52 | -0.72 | 0.02 | 1.48 | 1.55 | 1.50 | 0.04 | 0.713 | 1.059 | 171.75 | 29.7 |
| 16.5 | -0.65 | -0.52 | -0.70 | 0.05 | 1.34 | 1.40 | 1.27 | 0.03 | 0.654 | 1.024 | 171.33 | 31.0 |
| 17.0 | -0.57 | -0.50 | -0.61 | 0.03 | 1.12 | 1.35 | 1.03 | 0.04 | 0.607 | 0.961 | 165.64 | 31.1 |
| 17.5 | -0.54 | -0.55 | -0.40 | 0.01 | 0.99 | 1.17 | 0.89 | 0.04 | 0.565 | 0.903 | 160.15 | 30.8 |
| 18.0 | -0.41 | -0.48 | -0.28 | 0.00 | 0.86 | 0.95 | 0.88 | 0.01 | 0.543 | 0.827 | 150.96 | 29.1 |
| 18.5 | -0.34 | -0.39 | -0.22 | 0.02 | 0.76 | 0.83 | 0.81 | -0.01 | 0.521 | 0.768 | 144.04 | 28.2 |
| 19.0 | -0.23 | -0.28 | -0.17 | 0.04 | 0.67 | 0.72 | 0.76 | 0.01 | 0.512 | 0.697 | 134.29 | 26.2 |
| 19.5 | -0.14 | -0.20 | -0.09 | 0.03 | 0.64 | 0.65 | 0.69 | 0.01 | 0.516 | 0.639 | 126.20 | 23.8 |
| 20.0 | -0.09 | -0.12 | -0.04 | 0.05 | 0.53 | 0.56 | 0.63 | 0.03 | 0.500 | 0.575 | 116.59 | 22.8 |
| 20.5 | 0.02 | -0.01 | 0.04 | 0.04 | 0.49 | 0.51 | 0.59 | 0.05 | 0.522 | 0.508 | 105.56 | 19.2 |
| 21.0 | 0.10 | 0.06 | 0.07 | 0.01 | 0.46 | 0.46 | 0.57 | 0.05 | 0.538 | 0.461 | 98.13 | 16.6 |
| 21.5 | 0.17 | 0.15 | 0.12 | 0.01 | 0.44 | 0.44 | 0.49 | 0.03 | 0.561 | 0.410 | 89.32 | 13.8 |
| 22.0 | 0.22 | 0.21 | 0.18 | 0.01 | 0.41 | 0.42 | 0.45 | 0.03 | 0.582 | 0.369 | 82.22 | 11.8 |
| 22.5 | 0.27 | 0.25 | 0.25 | 0.01 | 0.40 | 0.41 | 0.41 | 0.03 | 0.609 | 0.335 | 76.44 | 9.9 |
| 23.0 | 0.32 | 0.30 | 0.30 | 0.00 | 0.37 | 0.38 | 0.38 | 0.03 | 0.631 | 0.298 | 69.42 | 8.2 |

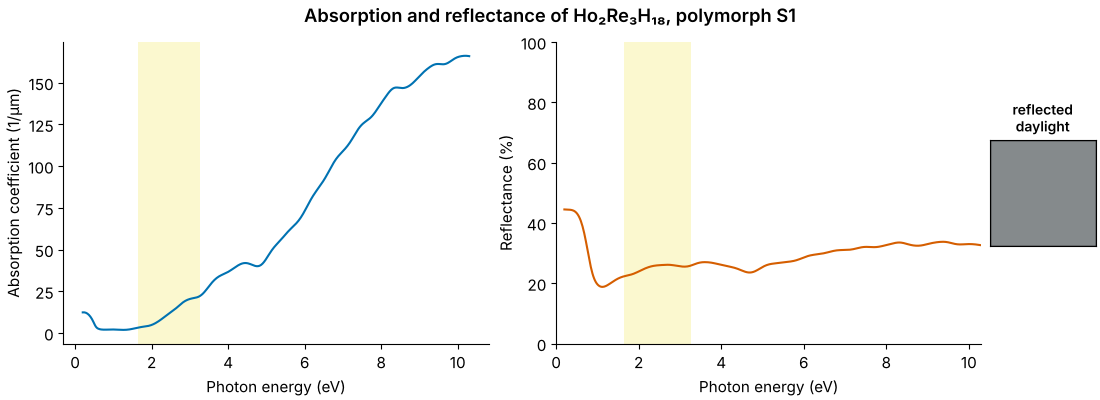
The absorption coefficient of the mean permittivity (left), and the reflectance face on as a mean over polarisations, smoothed by 0.05 eV (middle). Yellow marks the visible range. The square is the colour of reflected daylight.

Reflected daylight has the CIELAB coordinates L* 57, a* -2, b* -1, which is grey.

These are the most prominent peaks of the mean ε₂ between bands below 10 eV, after smoothing by 0.1 eV.

| Energy (eV) | ε₂ |
| --- | --- |
| 6.84 | 7.44 |

### Energy loss and films

A fast electron loses energy in proportion to −Im(1/ε), which peaks at a plasmon, where ε₁ passes through zero. A peak at which ε₁ stays far from zero comes from transitions between bands, and the main plasmon can lie above the range shown. Local fields, which are left out, move such peaks. The curve is highest near the end of its range, and isn't reliable there, since local fields can damp such a rise strongly and the calculated bands are running out.

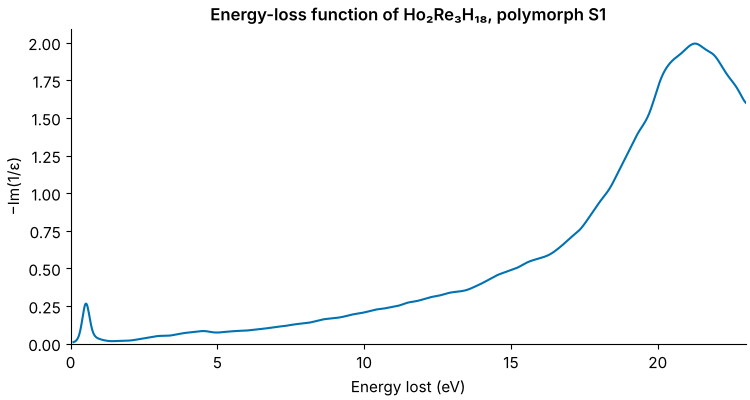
The loss function of the mean permittivity, as fast electrons would see it at small angles, smoothed by 0.1 eV.

| Peak (eV) | −Im(1/ε) | ε₁ there | ε₂ there |
| --- | --- | --- | --- |
| 0.52 | 0.27 | 0.19 | 1.76 |
| 21.26 | 1.99 | 0.11 | 0.47 |

A free-standing film of thickness d passes the share |(1 − r²) e^(iδ) / (1 − r² e^(2iδ))|² of the light, with r = (√ε − 1)/(√ε + 1) and δ = 2π √ε d/λ. The table gives it in %, for the mean permittivity.

| Wavelength (nm) | 5 nm | 20 nm | 50 nm |
| --- | --- | --- | --- |
| 193 | 39.5 | 10.0 | 0.7 |
| 248 | 55.7 | 20.7 | 6.8 |
| 355 | 65.6 | 26.4 | 15.8 |
| 405 | 72.5 | 32.2 | 20.9 |
| 486 | 79.0 | 38.4 | 24.8 |
| 589 | 88.5 | 52.3 | 30.5 |
| 656 | 92.0 | 61.0 | 34.5 |
| 1064 | 97.0 | 83.8 | 57.6 |
| 1550 | 97.7 | 89.9 | 73.7 |
| 2500 | 97.6 | 90.6 | 78.4 |

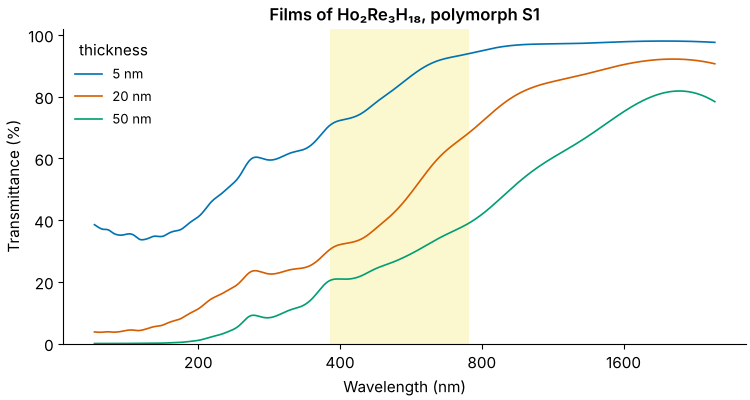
The transmittance of free-standing films of fine grains. Yellow marks the visible range.

### Error bars

Each value was found again on each mesh alone. Its error bar is their standard deviation. The meshes are close to each other, so that covers only part of the sampling's error, and not the smearing, the functional or the assumed damping. Every mesh has the carriers' plasma energies, whose own error is left out.

|  | Value | 7×7×5 | 8×8×5 | 8×8×6 | ± |
| --- | --- | --- | --- | --- | --- |
| Plasma edge along x, where ε₁ first rises through zero (eV) | 0.14 | 0.14 | 0.14 | 0.13 | 0.00 |
| Plasma edge along z, where ε₁ first rises through zero (eV) | 0.87 | 0.82 | 0.82 | 0.95 | 0.08 |
| Reflectance at 193 nm (%) | 29.8 | 29.8 | 29.8 | 29.8 | 0.0 |
| Reflectance at 450 nm (%) | 26.1 | 26.1 | 26.2 | 26.1 | 0.0 |
| Reflectance at 589 nm (%) | 24.6 | 24.7 | 24.8 | 24.4 | 0.2 |
| Reflectance at 1550 nm (%) | 27.9 | 25.1 | 25.0 | 32.6 | 4.4 |

### Limits

n, k, α, the loss function and the films use the plain mean of ε, which is rough wherever ε₁ has unlike signs along the axes.
